# Charges and bonding: SrCuHg3Au2I12, polymorph S514

The nominal charges in SrCuHg3Au2I12 are Sr +2, Cu +2, Hg +2, Au +1 and I -1.

It is one ordered structure, in space group P1.

Bader's analysis divides space at the surfaces across which the electron density has no gradient, so that each nucleus has a basin. The basins were found in the density of all electrons, rebuilt from the projector-augmented waves, with the weights of Yu and Trinkle in critic2. The smooth valence density was then added up in them, since a grid can't resolve the cusps at the nuclei.

The cell has 19 atoms, and these vectors in Å, which fix the axes x, y and z and all fractional coordinates: a₁ = (4.3536, 0.0019, -0.0073); a₂ = (1.4492, 8.1087, 0.0250); a₃ = (0.4204, 3.6089, 20.2184). The density is that of r²SCAN+rVV10 in VASP at 600 eV, on an 8×4×2 mesh of k-points, and is tabulated on a grid of 64×120×300 points.

```
       N       E                     dE             d eps       ncg     rms          rms(c)
DAV:   1    -0.581420894235E+03   -0.58142E+03   -0.19343E+01 13830   0.533E+01    0.413E+01
DAV:   2    -0.667067660517E+03   -0.85647E+02   -0.19234E+03 13470   0.151E+02    0.243E+02
DAV:   3    -0.649395623605E+03    0.17672E+02   -0.96204E+01 12885   0.322E+01    0.172E+02
DAV:   4    -0.592280841888E+03    0.57115E+02   -0.22429E+02 13545   0.445E+01    0.544E+01
DAV:   5    -0.583190731685E+03    0.90901E+01   -0.32347E+01 12975   0.262E+01    0.177E+01
DAV:   6    -0.580173668710E+03    0.30171E+01   -0.65544E+00 14730   0.111E+01    0.109E+01
DAV:   7    -0.578043478716E+03    0.21302E+01   -0.29397E+00 15870   0.116E+01    0.764E+00
DAV:   8    -0.576856025485E+03    0.11875E+01   -0.20689E+00 16125   0.127E+01    0.628E+00
DAV:   9    -0.576330358600E+03    0.52567E+00   -0.93816E-01 15900   0.109E+01    0.523E+00
DAV:  10    -0.576123568600E+03    0.20679E+00   -0.65499E-01 15825   0.933E+00    0.362E+00
DAV:  11    -0.576106586516E+03    0.16982E-01   -0.19095E-01 14520   0.248E+00    0.273E+00
DAV:  12    -0.576094718840E+03    0.11868E-01   -0.70942E-02 15960   0.258E+00    0.224E+00
DAV:  13    -0.576094859718E+03   -0.14088E-03   -0.27541E-02 12795   0.730E-01    0.188E+00
DAV:  14    -0.576096025912E+03   -0.11662E-02   -0.27326E-02 15840   0.168E+00    0.142E+00
DAV:  15    -0.576092042309E+03    0.39836E-02   -0.22753E-02 14580   0.129E+00    0.105E+00
DAV:  16    -0.576092278143E+03   -0.23583E-03   -0.41510E-03 14295   0.276E-01    0.800E-01
DAV:  17    -0.576092259774E+03    0.18369E-04   -0.71770E-04 11775   0.244E-01    0.574E-01
DAV:  18    -0.576092271947E+03   -0.12173E-04   -0.26348E-04 11760   0.152E-01    0.471E-01
DAV:  19    -0.576092259248E+03    0.12698E-04   -0.17747E-04 11205   0.115E-01    0.327E-01
DAV:  20    -0.576092247642E+03    0.11606E-04   -0.33891E-05 10020   0.508E-02    0.287E-01
DAV:  21    -0.576092247513E+03    0.12884E-06   -0.11595E-04 11925   0.107E-01    0.238E-01
DAV:  22    -0.576092241904E+03    0.56086E-05   -0.34604E-05  8130   0.572E-02
   1 F= -.57609224E+03 E0= -.57607794E+03  d E =-.286016E-01
```

This is critic2's table, with the atoms in order of atomic number. Volumes are in bohr³, each of 0.14818 Å³. The last column has the valence electrons in each basin, and the columns cp, ncp and mult, which label the sites, aren't used. Nor are Pop and Lap, the sums of the whole density and its Laplacian, which the cusps spoil.

```
* Integrated atomic properties
# Integrable properties 1 to 4
# Id   cp   ncp   Name  Z   mult     Volume            Pop             Lap          electrons
  1    1    1      Cu   29  --   1.00771642E+02  2.81205885E+01 -4.33562124E-01  1.05941394E+01
  2    2    2      Sr   38  --   1.39073436E+02  3.49790804E+01 -4.36634820E-01  8.46944418E+00
  3    3    3      I    53  --   3.08807750E+02  5.22024796E+01  3.29122280E-03  7.22584521E+00
  4    4    4      I    53  --   2.90685526E+02  5.14921188E+01 -1.31858389E-01  7.11292880E+00
  5    5    5      I    53  --   3.31916277E+02  5.15518428E+01 -1.42976423E-01  7.52673424E+00
  6    6    6      I    53  --   3.13265549E+02  5.69811571E+01  4.07403612E-01  7.21589974E+00
  7    7    7      I    53  --   3.41233223E+02  5.17081074E+01 -8.16814852E-01  7.31109144E+00
  8    8    8      I    53  --   3.26499123E+02  5.18606731E+01  1.48558986E+00  7.59031592E+00
  9    9    9      I    53  --   3.18171013E+02  5.14729206E+01  1.64081095E-01  7.21186473E+00
  10   10   10     I    53  --   2.62397123E+02  5.25091692E+01 -7.74627706E-01  7.00871126E+00
  11   11   11     I    53  --   3.10234865E+02  5.13931048E+01  1.44932853E-01  7.22954876E+00
  12   12   12     I    53  --   3.02793794E+02  7.63781814E+01  8.67239148E-01  7.21192069E+00
  13   13   13     I    53  --   3.41116374E+02  5.21018005E+01  2.54321267E-01  7.63787622E+00
  14   14   14     I    53  --   2.67805977E+02  5.16282247E+01  1.19895300E-01  7.14837758E+00
  15   15   15     Au   79  --   1.65065380E+02  7.48635104E+01 -3.60691804E-01  1.89182960E+01
  16   16   16     Au   79  --   1.63676176E+02  8.00023944E+01  8.50539058E-01  1.89553092E+01
  17   17   17     Hg   80  --   1.79561188E+02  7.43732777E+01 -4.64508149E-01  1.95471990E+01
  18   18   18     Hg   80  --   1.79601011E+02  7.49380043E+01 -8.79476578E-02  1.95439018E+01
  19   19   19     Hg   80  --   1.70815401E+02  7.30025660E+01 -6.47671490E-01  1.95405962E+01
------------------------------------------------------------------------------------------------
  Sum                            4.81349083E+03  1.09155920E+03 -4.62909711E-11  2.03000000E+02
```

critic2 took 5.5 s, reading the grids included, with 16 threads (Intel(R) Xeon(R) Processor).

The basins hold 203.000 of the cell's 203 valence electrons, and fill 713.29 of its 713.29 Å³. An atom's charge is the valence count that the calculation gives it, less the electrons N in its basin. Its radius is that of a sphere of the basin's volume.

| Site | Atoms | Fractional position | Valence | N | Charge (e) | Volume (Å³) | Radius (Å) |
| --- | --- | --- | --- | --- | --- | --- | --- |
| Sr | 1 | 0.898 0.530 0.003 | 10 | 8.469 | +1.531 | 20.61 | 1.70 |
| Cu | 1 | 0.374 0.647 0.848 | 11 | 10.594 | +0.406 | 14.93 | 1.53 |
| Hg1 | 1 | 0.378 0.794 0.348 | 20 | 19.547 | +0.453 | 26.61 | 1.85 |
| Hg2 | 1 | 0.630 0.185 0.184 | 20 | 19.544 | +0.456 | 26.61 | 1.85 |
| Hg3 | 1 | 0.117 0.440 0.519 | 20 | 19.541 | +0.459 | 25.31 | 1.82 |
| Au1 | 1 | 0.756 0.099 0.666 | 19 | 18.918 | +0.082 | 24.46 | 1.80 |
| Au2 | 1 | 0.487 0.923 0.773 | 19 | 18.955 | +0.045 | 24.25 | 1.80 |
| I1 | 1 | 0.995 0.835 0.450 | 7 | 7.226 | -0.226 | 45.76 | 2.22 |
| I2 | 1 | 0.342 0.013 0.593 | 7 | 7.113 | -0.113 | 43.08 | 2.17 |
| I3 | 1 | 0.309 0.837 0.936 | 7 | 7.527 | -0.527 | 49.18 | 2.27 |
| I4 | 1 | 0.263 0.200 0.289 | 7 | 7.216 | -0.216 | 46.42 | 2.23 |
| I5 | 1 | 0.027 0.107 0.089 | 7 | 7.311 | -0.311 | 50.57 | 2.29 |
| I6 | 1 | 0.462 0.344 0.917 | 7 | 7.590 | -0.590 | 48.38 | 2.26 |
| I7 | 1 | 0.814 0.729 0.259 | 7 | 7.212 | -0.212 | 47.15 | 2.24 |
| I8 | 1 | 0.032 0.181 0.767 | 7 | 7.009 | -0.009 | 38.88 | 2.10 |
| I9 | 1 | 0.742 0.356 0.433 | 7 | 7.229 | -0.229 | 45.97 | 2.22 |
| I10 | 1 | 0.467 0.492 0.617 | 7 | 7.212 | -0.212 | 44.87 | 2.20 |
| I11 | 1 | 0.380 0.557 0.119 | 7 | 7.638 | -0.638 | 50.55 | 2.29 |
| I12 | 1 | 0.895 0.650 0.769 | 7 | 7.148 | -0.148 | 39.68 | 2.12 |

For an error bar the charges were found again in r²SCAN with lighter settings: 500 eV, a 6×3×1 mesh, a grid of 54×100×250 points and no rVV10.

```
* Integrated atomic properties
# Integrable properties 1 to 4
# Id   cp   ncp   Name  Z   mult     Volume            Pop             Lap          electrons
  1    1    1      Cu   29  --   1.00501622E+02  2.87871439E+01  5.23446175E-02  1.05854956E+01
  2    2    2      Sr   38  --   1.39218838E+02  3.50244113E+01  3.70729270E-01  8.46742728E+00
  3    3    3      I    53  --   3.08879906E+02  4.96749813E+01 -6.37865316E-01  7.22951485E+00
  4    4    4      I    53  --   2.90685257E+02  5.06313281E+01  3.48508841E-01  7.11445497E+00
  5    5    5      I    53  --   3.31887615E+02  5.15521985E+01 -4.37679736E-01  7.52906487E+00
  6    6    6      I    53  --   3.13355878E+02  5.22092466E+01 -9.80995360E-02  7.21825836E+00
  7    7    7      I    53  --   3.41332745E+02  5.09665272E+01 -1.89682083E-01  7.31274738E+00
  8    8    8      I    53  --   3.26491498E+02  5.18007226E+01 -1.78366599E-01  7.59233407E+00
  9    9    9      I    53  --   3.18204581E+02  5.44893625E+01 -7.31060281E-02  7.21421783E+00
  10   10   10     I    53  --   2.62446997E+02  5.33872474E+01 -1.14471177E+00  7.01007184E+00
  11   11   11     I    53  --   3.10181346E+02  5.24647201E+01  6.58612780E-01  7.22816108E+00
  12   12   12     I    53  --   3.02827301E+02  5.15545050E+01 -1.67342300E-01  7.21332834E+00
  13   13   13     I    53  --   3.41055509E+02  5.06682954E+01  1.76960009E-01  7.63972522E+00
  14   14   14     I    53  --   2.67996373E+02  5.21319318E+01  3.19839309E-01  7.15267619E+00
  15   15   15     Au   79  --   1.65061338E+02  7.47414932E+01 -3.59734594E-01  1.89162003E+01
  16   16   16     Au   79  --   1.63645574E+02  7.39512624E+01  1.37968511E+00  1.89557981E+01
  17   17   17     Hg   80  --   1.79511343E+02  7.26836895E+01  1.24819857E-01  1.95441639E+01
  18   18   18     Hg   80  --   1.79467169E+02  7.52538336E+01  8.55880676E-02  1.95396030E+01
  19   19   19     Hg   80  --   1.70739936E+02  7.47874422E+01 -2.30499896E-01  1.95367560E+01
------------------------------------------------------------------------------------------------
  Sum                            4.81349083E+03  1.05676034E+03  3.05236392E-12  2.02999999E+02
```

critic2 took 3.1 s, reading the grids included, with 16 threads (Intel(R) Xeon(R) Processor).

The error bar is the size of the change in each element's mean. It covers the settings, but neither the functional nor the choice of how to divide space.

| Element | First run (e) | Lighter settings (e) | ± |
| --- | --- | --- | --- |
| Sr | +1.531 | +1.533 | 0.002 |
| Cu | +0.406 | +0.415 | 0.009 |
| Hg | +0.456 | +0.460 | 0.004 |
| Au | +0.063 | +0.064 | 0.001 |
| I | -0.286 | -0.288 | 0.002 |

Hirshfeld's rule divides space otherwise. It shares the density at each point among the atoms in proportion to their free, neutral densities, and usually gives smaller charges. Here it was applied to the smooth valence density of the first run.

```
* Integrated atomic properties
# Integrable properties 1 to 4
# Id   cp   ncp   Name  Z   mult     Volume            Pop             Lap          electrons
  1    1    1      Cu   29  --   1.21446112E+02  2.84250723E+01 -3.61752186E-01  1.08804965E+01
  2    2    2      Sr   38  --   2.93789186E+02  3.63445979E+01  2.37423889E+00  9.78086989E+00
  3    3    3      I    53  --   2.98216668E+02  5.21051633E+01  1.49532705E-01  7.13953808E+00
  4    4    4      I    53  --   2.84891030E+02  5.14676697E+01  3.64632866E-01  7.10181316E+00
  5    5    5      I    53  --   2.86103415E+02  5.11277034E+01 -4.23984327E-01  7.12303070E+00
  6    6    6      I    53  --   3.01219132E+02  5.68901472E+01  1.54612698E-01  7.13593294E+00
  7    7    7      I    53  --   3.09612962E+02  5.14815110E+01 -1.48487498E-01  7.09940624E+00
  8    8    8      I    53  --   2.82997303E+02  5.13985785E+01 -5.20807855E-01  7.14909423E+00
  9    9    9      I    53  --   3.06553366E+02  5.13882476E+01  1.60907081E-01  7.13824204E+00
  10   10   10     I    53  --   2.60573682E+02  5.25127712E+01  5.28293866E-01  7.03062126E+00
  11   11   11     I    53  --   2.99251622E+02  5.13025789E+01  1.44384748E-01  7.14965083E+00
  12   12   12     I    53  --   2.92156889E+02  7.62950061E+01  1.71804869E-01  7.13949510E+00
  13   13   13     I    53  --   2.88347476E+02  5.16379582E+01 -6.58762729E-01  7.19396616E+00
  14   14   14     I    53  --   2.56416105E+02  5.14978880E+01  3.74016916E-01  7.03693002E+00
  15   15   15     Au   79  --   1.69788485E+02  7.48686336E+01 -6.61097282E-01  1.89011752E+01
  16   16   16     Au   79  --   1.66579827E+02  7.99650028E+01 -6.77573134E-01  1.88961044E+01
  17   17   17     Hg   80  --   2.02149850E+02  7.45547407E+01 -3.06492018E-01  1.97069434E+01
  18   18   18     Hg   80  --   2.00949989E+02  7.51031152E+01 -3.64960025E-01  1.96875015E+01
  19   19   19     Hg   80  --   1.92447728E+02  7.31928164E+01 -2.98507582E-01  1.97091890E+01
------------------------------------------------------------------------------------------------
  Sum                            4.81349083E+03  1.09155920E+03  1.39024270E-09  2.03000000E+02
```

critic2 took 9.2 s, reading the grids included, with 16 threads (Intel(R) Xeon(R) Processor).

| Element | Valence | Mean N | Hirshfeld charge (e) | Bader charge (e) |
| --- | --- | --- | --- | --- |
| Sr | 10 | 9.781 | +0.219 | +1.531 |
| Cu | 11 | 10.880 | +0.120 | +0.406 |
| Hg | 20 | 19.701 | +0.299 | +0.456 |
| Au | 19 | 18.899 | +0.101 | +0.063 |
| I | 7 | 7.120 | -0.120 | -0.286 |

The nominal charges are oxidation states that were assumed with the composition, and not calculated, so they need not be this structure's. Against them the mean Bader charges are Sr +1.53 for +2 (77%), Cu +0.41 for +2 (20%), Hg +0.46 for +2 (23%), Au +0.06 for +1 (6%) and I -0.29 for -1 (29%).

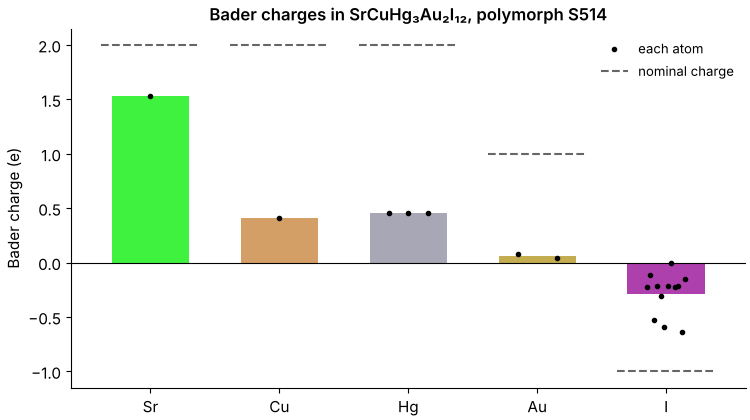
The Bader charge of each atom (dots) and each element's mean (bars), with the assumed nominal charges (dashed).

Neighbours are pairs with no third atom in the sphere that they span, and within 1.2 times either atom's nearest distance, with each distance scaled by the two covalent radii. A contact with under a fifth of the density of the densest one between the same elements is left out, as is one whose line dips twice. Along each pair's straight line the density of all electrons was interpolated, and its least value found. That lies close to the bond critical point of an unbent bond. It is low where closed shells touch, and higher where electrons are shared. Its place divides the distance into two radii.

| Pair | Distance (Å) | In the cell | Least density (e/Å³) | First radius (Å) | Second radius (Å) |
| --- | --- | --- | --- | --- | --- |
| Hg1–I7 | 2.665 | 1 | 0.496 | 1.31 | 1.36 |
| Hg2–I4 | 2.668 | 1 | 0.493 | 1.31 | 1.36 |
| Hg1–I1 | 2.679 | 1 | 0.482 | 1.31 | 1.37 |
| Hg3–I9 | 2.680 | 1 | 0.482 | 1.31 | 1.37 |
| Hg2–I5 | 2.681 | 1 | 0.480 | 1.31 | 1.37 |
| Hg3–I10 | 2.695 | 1 | 0.469 | 1.29 | 1.40 |
| Hg2–I11 | 3.126 | 1 | 0.209 | 1.47 | 1.66 |
| Au2–I12 | 2.621 | 1 | 0.526 | 1.28 | 1.34 |
| Au2–I8 | 2.625 | 1 | 0.526 | 1.29 | 1.34 |
| Au1–I2 | 2.632 | 1 | 0.520 | 1.29 | 1.34 |
| Au1–I8 | 2.673 | 1 | 0.482 | 1.28 | 1.39 |
| Au1–I2 | 2.977 | 1 | 0.277 | 1.43 | 1.55 |
| Au1–I10 | 3.247 | 1 | 0.169 | 1.56 | 1.69 |
| Au1–Au2 | 2.769 | 1 | 0.347 | 1.38 | 1.38 |
| Cu–I3 | 2.576 | 1 | 0.393 | 1.13 | 1.44 |
| Cu–I6 | 2.608 | 1 | 0.371 | 1.12 | 1.49 |
| Cu–I12 | 2.656 | 1 | 0.338 | 1.14 | 1.51 |
| Cu–I12 | 2.763 | 1 | 0.279 | 1.19 | 1.57 |
| Cu–Au2 | 2.621 | 1 | 0.320 | 1.18 | 1.44 |
| Sr–I11 | 3.256 | 1 | 0.145 | 1.47 | 1.79 |
| Sr–I11 | 3.263 | 1 | 0.143 | 1.47 | 1.79 |
| Sr–I6 | 3.319 | 1 | 0.128 | 1.49 | 1.83 |
| Sr–I6 | 3.349 | 1 | 0.121 | 1.51 | 1.84 |
| Sr–I3 | 3.389 | 1 | 0.112 | 1.49 | 1.90 |
| Sr–I3 | 3.428 | 1 | 0.103 | 1.51 | 1.92 |
| Sr–I5 | 3.561 | 1 | 0.079 | 1.57 | 1.99 |
| Sr–Sr | 4.354 | 1 | 0.033 | 2.18 | 2.18 |

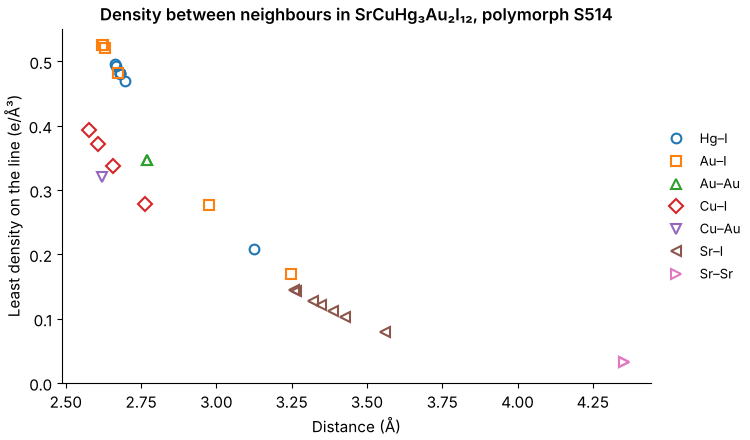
The least electron density on the straight line between each pair of neighbours, against their distance.

This is the density in e/Å³ along the densest contact of each pair of elements, against the share of the way from the first atom to the second.

| Share | Hg–I, 2.66 Å | Au–I, 2.63 Å | Au–Au, 2.77 Å | Cu–I, 2.58 Å | Cu–Au, 2.62 Å | Sr–I, 3.26 Å | Sr–Sr, 4.35 Å |
| --- | --- | --- | --- | --- | --- | --- | --- |
| 0.15 | 25.2 | 26 | 21.6 | 20.5 | 18.9 | 5.38 | 2.62 |
| 0.20 | 10.9 | 10.8 | 9.15 | 7.01 | 6.38 | 2.65 | 1.04 |
| 0.25 | 4.79 | 4.88 | 4.09 | 2.46 | 2.26 | 1.37 | 0.351 |
| 0.30 | 2.13 | 2.24 | 1.89 | 1.03 | 0.962 | 0.641 | 0.119 |
| 0.35 | 1.08 | 1.14 | 0.958 | 0.565 | 0.52 | 0.302 | 0.0535 |
| 0.40 | 0.669 | 0.706 | 0.56 | 0.415 | 0.36 | 0.173 | 0.037 |
| 0.45 | 0.521 | 0.551 | 0.394 | 0.396 | 0.32 | 0.145 | 0.0334 |
| 0.50 | 0.498 | 0.529 | 0.347 | 0.442 | 0.348 | 0.171 | 0.033 |
| 0.55 | 0.549 | 0.588 | 0.387 | 0.54 | 0.45 | 0.237 | 0.0335 |
| 0.60 | 0.667 | 0.719 | 0.545 | 0.7 | 0.688 | 0.348 | 0.037 |
| 0.65 | 0.887 | 0.958 | 0.935 | 0.973 | 1.21 | 0.52 | 0.0536 |
| 0.70 | 1.39 | 1.5 | 1.85 | 1.59 | 2.39 | 0.791 | 0.12 |
| 0.75 | 3.03 | 3.28 | 4.04 | 3.58 | 5.08 | 1.34 | 0.351 |
| 0.80 | 9.04 | 9.69 | 9.1 | 10.5 | 10.9 | 3.41 | 1.04 |
| 0.85 | 26.1 | 27.1 | 21.6 | 28.4 | 26.1 | 13.2 | 2.62 |

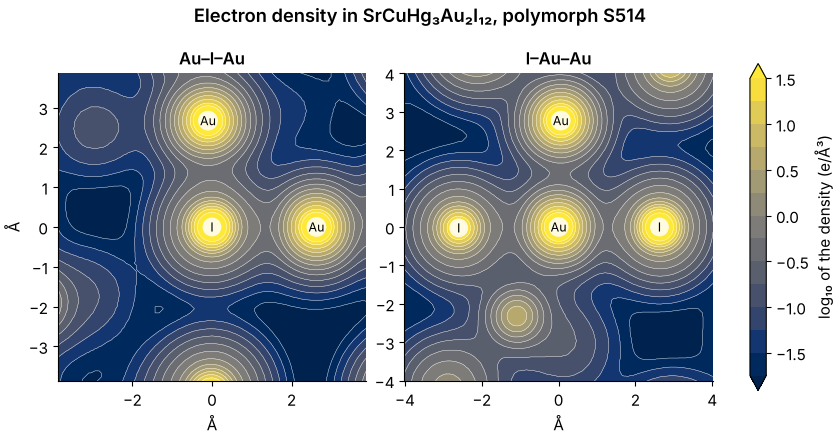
The density of all electrons in planes through Au–I–Au and I–Au–Au, with contours a quarter of a decade apart. Atoms within 0.35 Å of a plane are labelled.

The electron localisation function, ELF, is near 1 where electrons pair, 0.5 in a uniform gas, and near 0 between closed shells. It was found from the smooth valence orbitals on a grid of 28×50×126 points, so it is only qualitative near a nucleus, and means nothing inside the cores. These are its values along the same lines.

| Share | Hg–I | Au–I | Au–Au | Cu–I | Cu–Au | Sr–I | Sr–Sr |
| --- | --- | --- | --- | --- | --- | --- | --- |
| 0.25 | 0.51 | 0.53 | 0.55 | 0.15 | 0.17 | 0.86 | 0.58 |
| 0.30 | 0.40 | 0.41 | 0.45 | 0.17 | 0.20 | 0.72 | 0.13 |
| 0.35 | 0.30 | 0.29 | 0.36 | 0.15 | 0.18 | 0.34 | 0.02 |
| 0.40 | 0.26 | 0.24 | 0.29 | 0.20 | 0.19 | 0.10 | 0.02 |
| 0.45 | 0.34 | 0.31 | 0.25 | 0.39 | 0.24 | 0.12 | 0.03 |
| 0.50 | 0.52 | 0.50 | 0.23 | 0.61 | 0.27 | 0.39 | 0.04 |
| 0.55 | 0.68 | 0.69 | 0.24 | 0.76 | 0.29 | 0.72 | 0.03 |
| 0.60 | 0.77 | 0.80 | 0.27 | 0.82 | 0.33 | 0.84 | 0.02 |
| 0.65 | 0.79 | 0.83 | 0.34 | 0.83 | 0.40 | 0.88 | 0.03 |
| 0.70 | 0.77 | 0.82 | 0.44 | 0.81 | 0.49 | 0.88 | 0.14 |
| 0.75 | 0.72 | 0.78 | 0.54 | 0.76 | 0.57 | 0.87 | 0.58 |

| Pair | Mean ELF where the density is least |
| --- | --- |
| Hg–I | 0.42 |
| Au–I | 0.37 |
| Au–Au | 0.23 |
| Cu–I | 0.28 |
| Cu–Au | 0.24 |
| Sr–I | 0.09 |
| Sr–Sr | 0.04 |

Its maxima above 0.6 that lie over 0.45 Å from every nucleus mark bonding pairs, lone pairs, or the closed outer shell of an anion or a cation. One this close to a heavy atom can lie inside its core. In a void with almost no density the function is unreliable. Those over 0.5 Å beyond the nearest atom's covalent radius aren't listed. This is the highest beside each site.

| Nearest site | ELF | Fractional position | Distance (Å) | Next nearest | Its distance (Å) |
| --- | --- | --- | --- | --- | --- |
| I8 | 0.93 | 0.893 0.140 0.802 | 0.97 | Au2 | 2.87 |
| I12 | 0.93 | 0.929 0.660 0.722 | 0.96 | Au2 | 2.95 |
| I2 | 0.92 | 0.357 0.900 0.611 | 0.93 | Au1 | 2.95 |
| I7 | 0.92 | 0.786 0.620 0.254 | 0.95 | Hg1 | 2.98 |
| I5 | 0.92 | 0.929 0.020 0.071 | 1.02 | Hg2 | 3.05 |
| I9 | 0.92 | 0.750 0.240 0.452 | 0.97 | Hg3 | 2.99 |
| I1 | 0.92 | 0.107 0.900 0.476 | 1.01 | I2 | 2.98 |
| I4 | 0.92 | 0.357 0.280 0.310 | 0.99 | Hg2 | 2.98 |
| I10 | 0.92 | 0.321 0.520 0.651 | 0.96 | Hg3 | 3.09 |
| I3 | 0.91 | 0.179 0.940 0.921 | 0.94 | Cu | 3.05 |
| I6 | 0.91 | 0.464 0.260 0.889 | 0.98 | Cu | 3.10 |
| I11 | 0.90 | 0.321 0.600 0.159 | 0.96 | I7 | 3.17 |
| Sr | 0.89 | 0.893 0.600 0.016 | 0.67 | I11 | 2.96 |
| Au1 | 0.64 | 0.679 0.060 0.667 | 0.50 | I2 | 2.26 |
| Au2 | 0.64 | 0.464 0.980 0.762 | 0.48 | I8 | 2.29 |

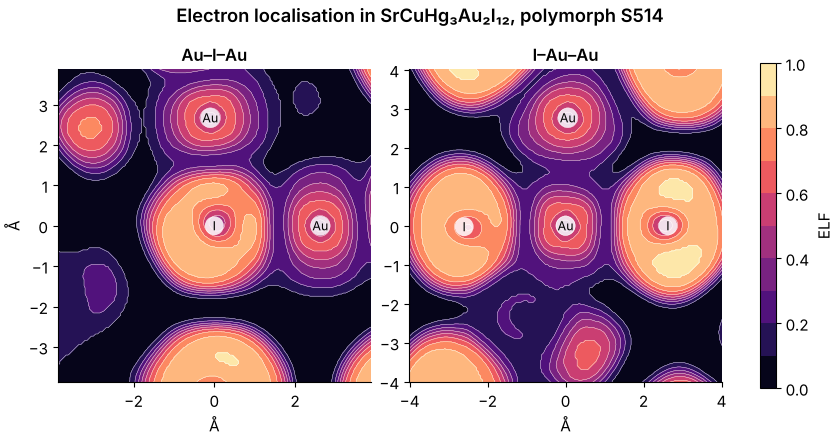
The electron localisation function of the valence electrons in planes through Au–I–Au and I–Au–Au. Atoms within 0.35 Å of a plane are labelled, and values inside their cores mean nothing. Any specks or ragged edges where the density is low are numerical noise.

VASP averages an electron's electrostatic energy in the smooth density over a small sphere round each nucleus. Between atoms of one element, a lower energy tends to bind the core electrons more tightly. It isn't a core level, which also feels exchange and correlation, and the true shape of the atom's own shells inside its sphere. So calculated core levels can split by more or less. These are VASP's values in eV, with the atoms in order of atomic number.

```
 average (electrostatic) potential at core
       1 -61.4618       2 -63.1029       3 -97.7842       4 -97.9663       5 -97.6332
       6 -97.7947       7 -97.8306       8 -97.5392       9 -97.6785      10 -98.4619
      11 -97.7026      12 -97.8112      13 -97.1597      14 -98.5304      15 -96.5245
      16 -96.7185      17 -98.0291      18 -98.0667      19 -98.0264
```

| Site | Energy at the core (eV) | Below the element's mean (eV) | Madelung potential of the Bader charges (V) | Of the nominal charges (V) |
| --- | --- | --- | --- | --- |
| Sr | -63.103 | 0.00 | -7.31 | -8.28 |
| Cu | -61.462 | 0.00 | -2.12 | -9.12 |
| Hg1 | -98.029 | -0.01 | -3.34 | -13.91 |
| Hg2 | -98.067 | +0.03 | -3.17 | -12.25 |
| Hg3 | -98.026 | -0.01 | -3.49 | -15.56 |
| Au1 | -96.525 | -0.10 | -1.19 | -8.90 |
| Au2 | -96.719 | +0.10 | -0.25 | -3.66 |
| I1 | -97.784 | -0.04 | +1.42 | +6.07 |
| I2 | -97.966 | +0.14 | +0.05 | +4.30 |
| I3 | -97.633 | -0.19 | +5.12 | +11.92 |
| I4 | -97.795 | -0.03 | +1.32 | +7.61 |
| I5 | -97.831 | +0.01 | +2.91 | +9.29 |
| I6 | -97.539 | -0.29 | +5.64 | +10.79 |
| I7 | -97.678 | -0.15 | +1.16 | +7.87 |
| I8 | -98.462 | +0.64 | -0.55 | +6.86 |
| I9 | -97.703 | -0.12 | +1.33 | +5.91 |
| I10 | -97.811 | -0.01 | +1.15 | +5.25 |
| I11 | -97.160 | -0.66 | +5.60 | +9.05 |
| I12 | -98.530 | +0.71 | +1.55 | +11.29 |

The Madelung potentials are Ewald sums over point charges at the other nuclei. A higher one binds electrons more tightly, but it leaves out the atom's own charge and the shapes of its neighbours, so it need not follow small shifts. Their energy, E = ½ Σ qV, is -0.76 eV per atom with the Bader charges and -5.97 with the nominal ones.
